# The search for the structures of Ca2Sn5I2O6

The nominal charges in Ca2Sn5I2O6 are Ca +2, Sn +2, I -1 and O -2. A search relaxed 30363 starts, in cells of up to 60 atoms, and found 3707 distinct states, numbered from the lowest. These energies come from a learned interatomic potential, not from DFT, and are for static structures at zero pressure. They are in meV per atom above the lowest state. A structure is given by its space group, its conventional cell in Å and degrees, and one atom of each site, with its Wyckoff position and fractional coordinates. Wave vectors and meshes refer to the primitive cell that was calculated, which isn't always the one printed. An atom's neighbours are those within 1.2 times the distance of its nearest, with each distance scaled by the two atoms' covalent radii, and any within the sum of those radii.

## The course of the search

Of the states, 2 lie within 5 meV/atom of the lowest, 8 within 10, 127 within 25, 1204 within 50 and 2288 within 100. After the first search, 3 more lineages each began from starts of their own, and then all were merged. Before the merger the first search ended at +7.9 meV/atom, and the others at 0.0, +29.4 and +6.8. No start reached the lowest state directly: it came from changing or reordering another, so a lower state may well exist. Within 50 meV/atom of it, starts reached 1202 states, 861 of them only once and 82 twice. By the Chao1 estimate about 4461 more in that range were missed.

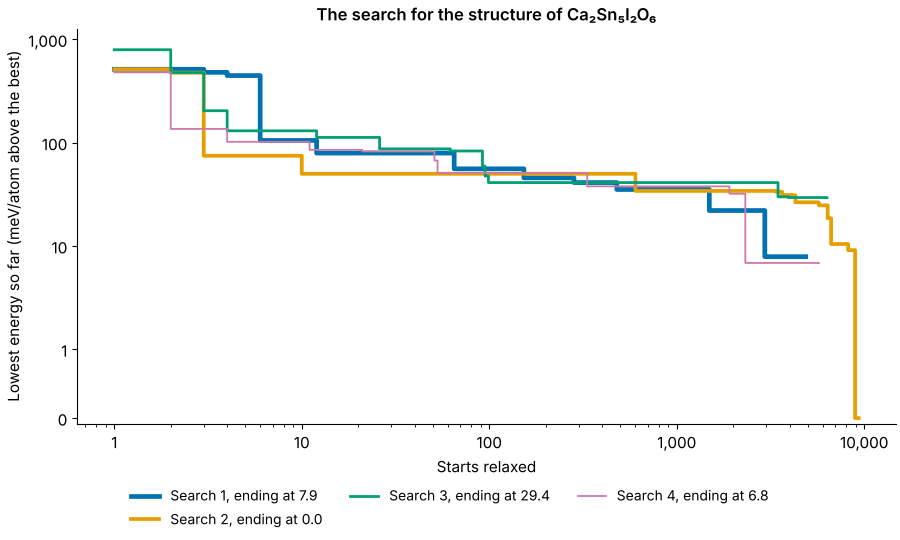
The lowest energy against the number of starts in 4 independent searches, which ended at 7.9, 0.0, 29.4 and 6.8 meV/atom above the lowest state. They were then merged, and 3,960 more starts, not shown, found nothing lower. The energy axis is linear up to 1 meV/atom and logarithmic above.

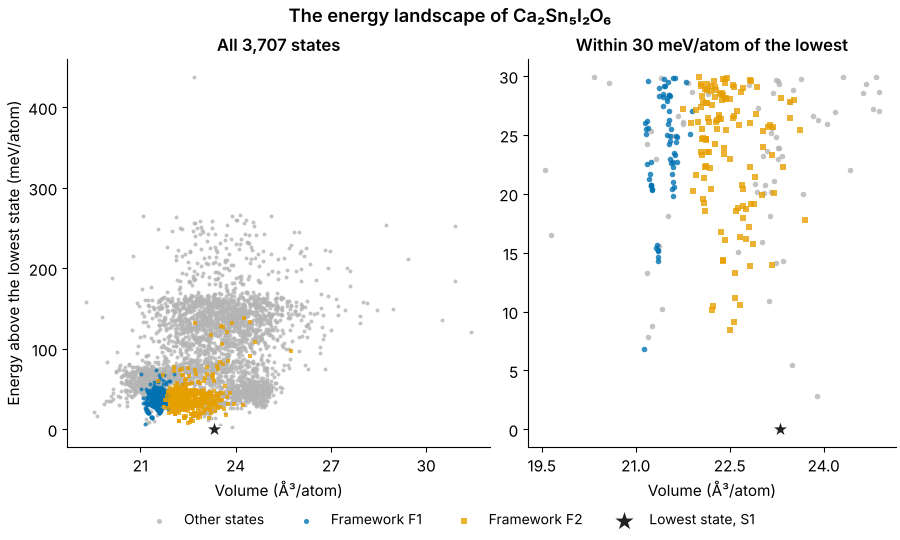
The energy and volume of the 3,707 states that the search relaxed fully, of which 253 lie within 30 meV/atom of the lowest. The lowest, S1, has space group P-1 and 23.31 Å³/atom. Only the lower starts were followed to the end, so high states are under-counted. A framework's colour marks any state that loosely matches its geometry, in a cell of any size.

## The low-lying structures

S1, with 30 atoms in the cell that was calculated:
P-1; a 8.276, b 9.542, c 10.299, α 70.9, β 83.7, γ 65.5
Ca 2i 0.965 0.926 0.371
Ca 1f 0.500 0.000 0.500
Ca 1a 0.000 0.000 0.000
Sn 2i 0.380 0.846 0.244
Sn 2i 0.291 0.680 0.626
Sn 2i 0.115 0.226 0.210
Sn 2i 0.208 0.278 0.826
Sn 2i 0.437 0.842 0.837
I 2i 0.233 0.339 0.521
I 2i 0.208 0.627 0.126
O 2i 0.126 0.018 0.173
O 2i 0.016 0.837 0.614
O 2i 0.667 0.124 0.351
O 2i 0.267 0.772 0.418
O 2i 0.385 0.054 0.285
O 2i 0.213 0.057 0.839
Ca has 6 or 7 I/O at 2.25–3.39 Å; Sn has 3 I/O at 1.99–3.20 Å.
Volume 23.31 Å³/atom. Energy 0.0 meV/atom.
By those neighbours, the Ca polyhedra share edges with one another and form sheets; the Sn polyhedra share corners and edges with one another and form chains. All the bonds between cations and anions together form sheets.

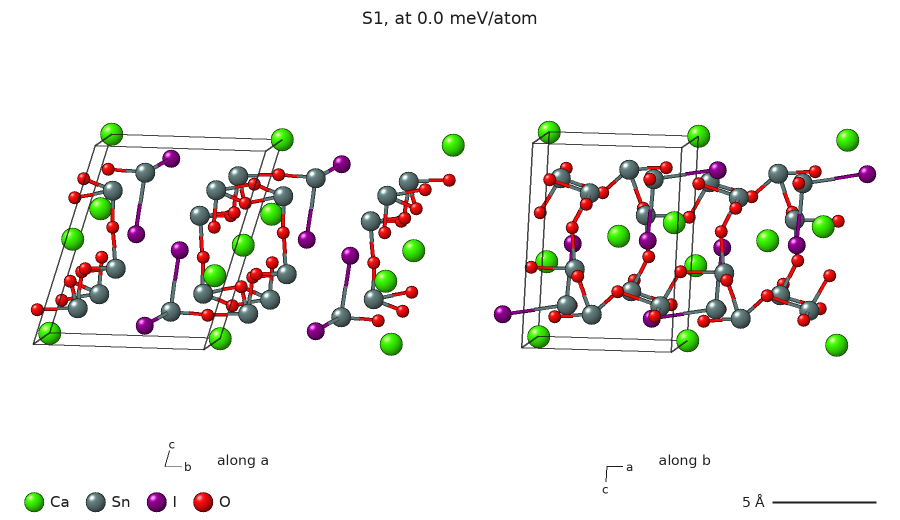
S1, at 0.0 meV/atom, seen along a (left) and along b (right), with its conventional cell outlined. The bonds of Ca are left out.

S2, with 30 atoms in the cell that was calculated:
P-1; a 8.314, b 9.332, c 10.298, α 92.8, β 96.3, γ 114.8
Ca 2i 0.101 0.572 0.358
Ca 1h 0.500 0.500 0.500
Ca 1c 0.000 0.500 0.000
Sn 2i 0.760 0.647 0.215
Sn 2i 0.997 0.811 0.568
Sn 2i 0.676 0.276 0.253
Sn 2i 0.543 0.228 0.881
Sn 2i 0.709 0.654 0.808
I 2i 0.853 0.129 0.932
I 2i 0.467 0.167 0.587
O 2i 0.855 0.476 0.175
O 2i 0.133 0.661 0.585
O 2i 0.222 0.383 0.374
O 2i 0.937 0.718 0.377
O 2i 0.564 0.444 0.294
O 2i 0.736 0.445 0.852
Ca has 6 or 7 I/O at 2.25–3.35 Å; Sn has 3 I/O at 1.99–3.09 Å.
Volume 23.89 Å³/atom. Energy +2.8 meV/atom.
By those neighbours, the Ca polyhedra share edges with one another and form sheets; the Sn polyhedra share corners and edges with one another and form chains. All the bonds between cations and anions together form sheets.

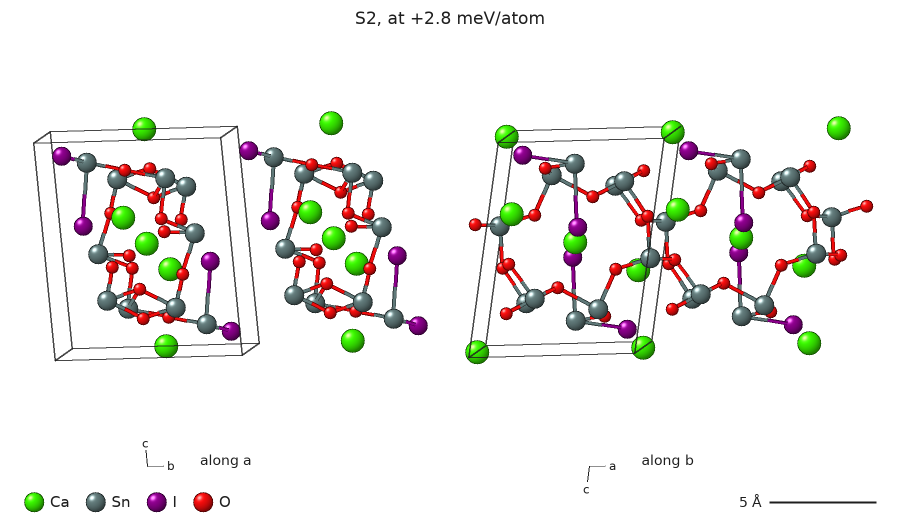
S2, at +2.8 meV/atom, seen along a (left) and along b (right), with its conventional cell outlined. The bonds of Ca are left out.

S3, with 30 atoms in the cell that was calculated:
P-1; a 8.315, b 8.917, c 10.224, α 69.7, β 83.4, γ 84.3
Ca 2i 0.072 0.919 0.669
Ca 1f 0.500 0.000 0.500
Ca 1a 0.000 0.000 0.000
Sn 2i 0.699 0.829 0.844
Sn 2i 0.870 0.686 0.539
Sn 2i 0.764 0.209 0.676
Sn 2i 0.664 0.302 0.019
Sn 2i 0.643 0.867 0.238
I 2i 0.604 0.354 0.301
I 2i 0.983 0.633 0.120
O 2i 0.862 0.000 0.824
O 2i 0.067 0.842 0.468
O 2i 0.270 0.113 0.587
O 2i 0.850 0.768 0.703
O 2i 0.585 0.034 0.693
O 2i 0.763 0.080 0.125
Ca has 6 or 7 I/O at 2.24–3.42 Å; Sn has 3 I/O at 1.99–3.13 Å.
Volume 23.50 Å³/atom. Energy +5.4 meV/atom.
By those neighbours, the Ca polyhedra share edges with one another and form sheets; the Sn polyhedra share corners and edges with one another and form chains. All the bonds between cations and anions together form sheets.

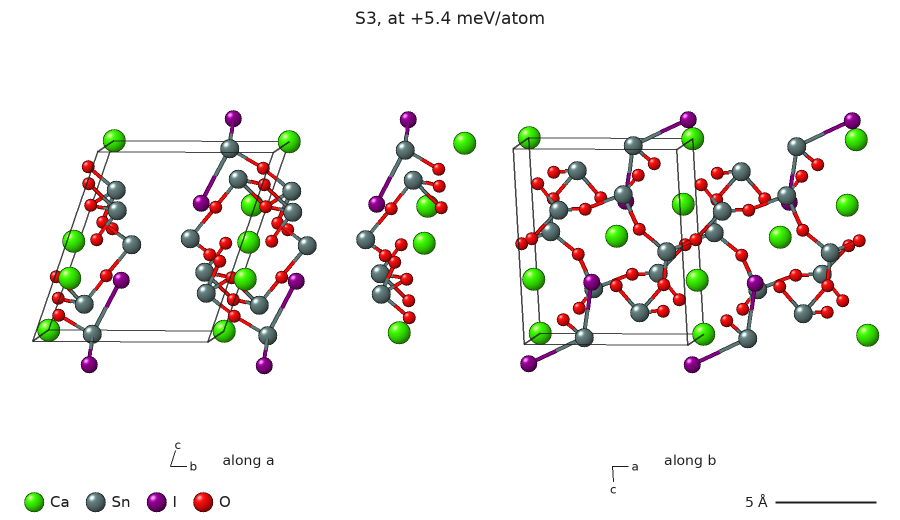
S3, at +5.4 meV/atom, seen along a (left) and along b (right), with its conventional cell outlined. The bonds of Ca are left out.

S4, with 60 atoms in the cell that was calculated:
P212121; a 9.600, b 10.675, c 12.371, α 90.0, β 90.0, γ 90.0
Ca 4a 0.435 0.114 0.563
Ca 4a 0.895 0.183 0.854
Sn 4a 0.721 0.053 0.114
Sn 4a 0.136 0.322 0.648
Sn 4a 0.539 0.302 0.902
Sn 4a 0.073 0.536 0.158
Sn 4a 0.249 0.122 0.872
I 4a 0.270 0.773 0.866
I 4a 0.135 0.999 0.626
O 4a 0.880 0.776 0.688
O 4a 0.664 0.776 0.536
O 4a 0.154 0.718 0.150
O 4a 0.291 0.503 0.210
O 4a 0.932 0.582 0.537
O 4a 0.552 0.961 0.670
Ca has 6 I/O at 2.26–3.41 Å; Sn has 3 or 6 I/O at 2.06–3.52 Å (uncounted ones from 3.37).
Volume 21.13 Å³/atom. Energy +6.8 meV/atom.
By those neighbours, the Ca polyhedra share corners with one another and form a three-dimensional network; the Sn polyhedra share corners and edges with one another and form chains. All the bonds between cations and anions together form a three-dimensional network.

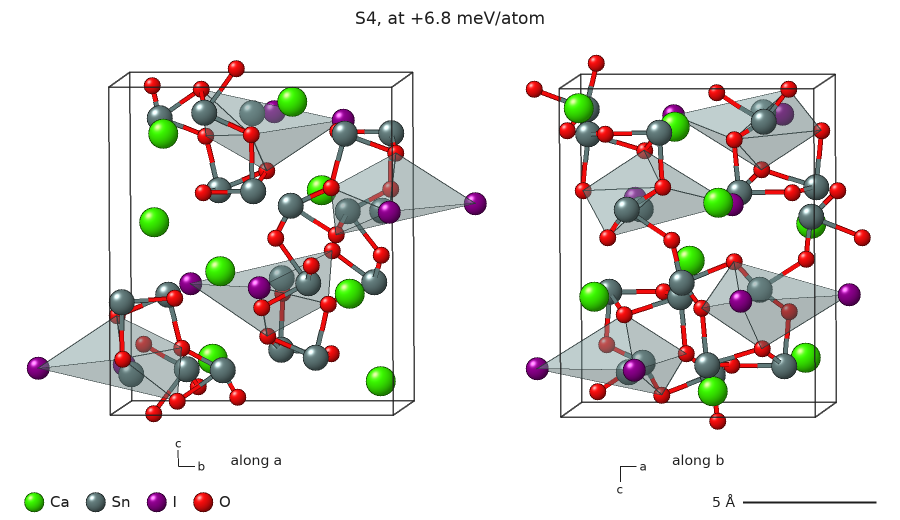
S4, at +6.8 meV/atom, seen along a (left) and along b (right), with its conventional cell outlined. Polyhedra are drawn round Sn where four to nine neighbours enclose it, and the bonds of Ca are left out.

S5, with 15 atoms in the cell that was calculated:
P1; a 5.769, b 7.644, c 8.083, α 71.4, β 70.5, γ 86.4
Ca 0.280 0.536 0.352
Ca 0.630 0.542 0.661
Sn 0.794 0.243 0.428
Sn 0.217 0.861 0.551
Sn 0.976 0.475 0.986
Sn 0.870 0.834 0.233
Sn 0.148 0.162 0.744
I 0.612 0.811 0.913
I 0.402 0.239 0.106
O 0.994 0.733 0.468
O 0.951 0.328 0.586
O 0.932 0.540 0.231
O 0.236 0.642 0.770
O 0.517 0.743 0.408
O 0.459 0.336 0.558
Ca has 7 I/O at 2.32–3.45 Å (uncounted ones from 3.33); Sn has 2 to 4 I/O at 2.00–3.25 Å.
Volume 21.20 Å³/atom. Energy +7.9 meV/atom.
By those neighbours, the Ca polyhedra share edges with one another and form sheets; the Sn polyhedra share corners with one another and form sheets. All the bonds between cations and anions together form sheets.

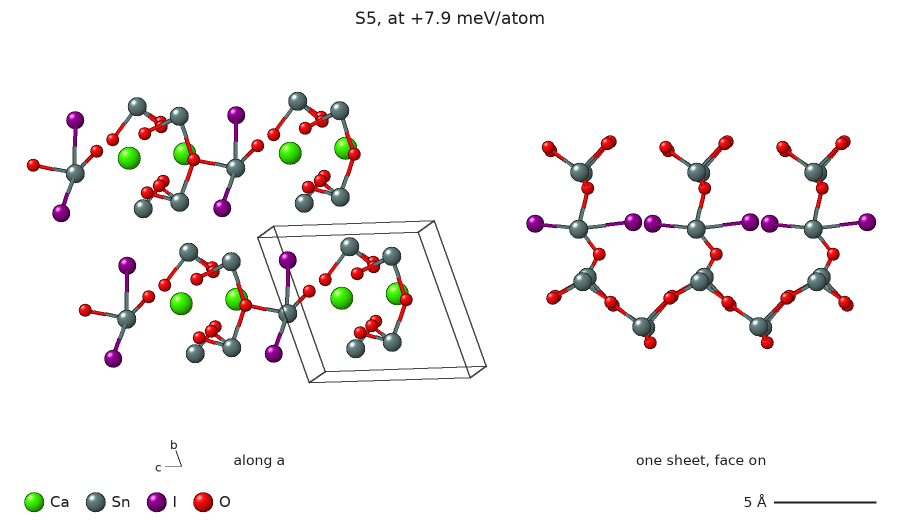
S5, at +7.9 meV/atom, seen along a (left) and as one sheet, face on (right), with its conventional cell outlined. The bonds of Ca are left out.

S6, with 60 atoms in the cell that was calculated:
P-1; a 9.860, b 10.889, c 13.413, α 74.7, β 85.7, γ 76.5
Ca 2i 0.969 0.977 0.134
Ca 2i 0.228 0.742 0.291
Ca 2i 0.755 0.249 0.231
Ca 2i 0.421 0.494 0.624
Sn 2i 0.095 0.674 0.548
Sn 2i 0.270 0.419 0.414
Sn 2i 0.930 0.290 0.969
Sn 2i 0.664 0.622 0.085
Sn 2i 0.913 0.961 0.645
Sn 2i 0.605 0.195 0.501
Sn 2i 0.840 0.882 0.405
Sn 2i 0.329 0.845 0.017
Sn 2i 0.251 0.105 0.099
Sn 2i 0.408 0.478 0.151
I 2i 0.076 0.332 0.713
I 2i 0.483 0.141 0.322
I 2i 0.055 0.332 0.186
I 2i 0.541 0.805 0.233
O 2i 0.803 0.184 0.083
O 2i 0.916 0.889 0.993
O 2i 0.170 0.982 0.225
O 2i 0.251 0.588 0.463
O 2i 0.363 0.534 0.287
O 2i 0.169 0.795 0.121
O 2i 0.064 0.839 0.417
O 2i 0.620 0.460 0.188
O 2i 0.732 0.290 0.391
O 2i 0.891 0.038 0.296
O 2i 0.463 0.367 0.492
O 2i 0.548 0.343 0.946
Ca has 6 or 7 I/O at 2.27–3.55 Å (uncounted ones from 3.36); Sn has 3 or 4 I/O at 2.04–3.43 Å (uncounted ones from 3.18).
Volume 22.50 Å³/atom. Energy +8.4 meV/atom.
By those neighbours, the Ca polyhedra share corners, edges and faces with one another and form sheets; the Sn polyhedra share corners and edges with one another and form chains. All the bonds between cations and anions together form sheets.

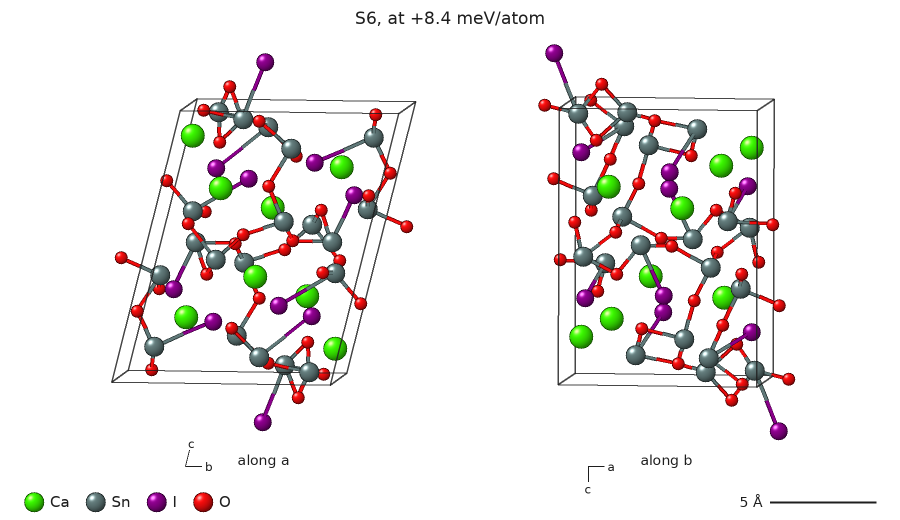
S6, at +8.4 meV/atom, seen along a (left) and along b (right), with its conventional cell outlined. The bonds of Ca are left out.

S7, with 30 atoms in the cell that was calculated:
P1; a 7.715, b 8.186, c 11.373, α 70.1, β 74.7, γ 74.2
Ca 0.542 0.040 0.321
Ca 0.544 0.012 0.656
Ca 0.529 0.534 0.826
Ca 0.532 0.514 0.151
Sn 0.246 0.819 0.614
Sn 0.862 0.166 0.395
Sn 0.486 0.027 0.002
Sn 0.831 0.678 0.557
Sn 0.163 0.295 0.456
Sn 0.179 0.354 0.132
Sn 0.844 0.670 0.895
Sn 0.475 0.500 0.488
Sn 0.860 0.184 0.061
Sn 0.159 0.809 0.949
I 0.819 0.150 0.770
I 0.243 0.859 0.264
I 0.836 0.635 0.254
I 0.242 0.351 0.755
O 0.731 0.731 0.736
O 0.328 0.816 0.774
O 0.538 0.650 0.584
O 0.647 0.264 0.517
O 0.745 0.944 0.470
O 0.340 0.052 0.516
O 0.735 0.243 0.243
O 0.322 0.317 0.272
O 0.622 0.086 0.106
O 0.607 0.775 0.999
O 0.731 0.444 0.972
O 0.317 0.552 0.017
Ca has 6 or 7 I/O at 2.28–3.49 Å (uncounted ones from 3.35); Sn has 2 to 4 I/O at 2.00–3.34 Å.
Volume 21.27 Å³/atom. Energy +8.8 meV/atom.
By those neighbours, the Ca polyhedra share corners and edges with one another and form sheets; the Sn polyhedra share corners with one another and form sheets. All the bonds between cations and anions together form a three-dimensional network.

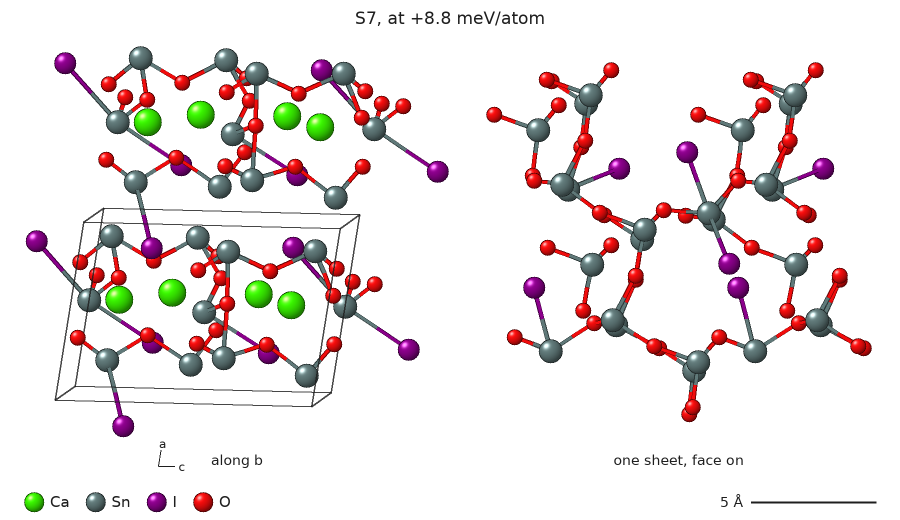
S7, at +8.8 meV/atom, seen along b (left) and as one sheet, face on (right), with its conventional cell outlined. The bonds of Ca are left out.

S8, with 60 atoms in the cell that was calculated:
P-1; a 9.381, b 11.617, c 12.886, α 99.4, β 92.5, γ 101.4
Ca 2i 0.838 0.394 0.504
Ca 2i 0.700 0.218 0.258
Ca 2i 0.770 0.271 0.750
Ca 2i 0.336 0.916 0.035
Sn 2i 0.342 0.063 0.285
Sn 2i 0.435 0.244 0.080
Sn 2i 0.135 0.428 0.685
Sn 2i 0.539 0.767 0.481
Sn 2i 0.289 0.920 0.521
Sn 2i 0.398 0.109 0.798
Sn 2i 0.076 0.390 0.260
Sn 2i 0.079 0.223 0.437
Sn 2i 0.062 0.272 0.979
Sn 2i 0.798 0.406 0.039
I 2i 0.518 0.410 0.369
I 2i 0.501 0.374 0.839
I 2i 0.011 0.123 0.651
I 2i 0.940 0.085 0.127
O 2i 0.905 0.429 0.691
O 2i 0.912 0.602 0.481
O 2i 0.852 0.197 0.410
O 2i 0.464 0.114 0.167
O 2i 0.665 0.265 0.088
O 2i 0.867 0.391 0.312
O 2i 0.536 0.125 0.388
O 2i 0.854 0.274 0.923
O 2i 0.618 0.103 0.782
O 2i 0.670 0.238 0.575
O 2i 0.423 0.099 0.955
O 2i 0.993 0.612 0.895
Ca has 6 or 7 I/O at 2.28–3.46 Å (uncounted ones from 3.29); Sn has 3 I/O at 2.04–3.21 Å (uncounted ones from 3.20).
Volume 22.57 Å³/atom. Energy +9.1 meV/atom.
By those neighbours, the Ca polyhedra share corners, edges and faces with one another and form sheets; the Sn polyhedra share corners and edges with one another and form chains. All the bonds between cations and anions together form sheets.

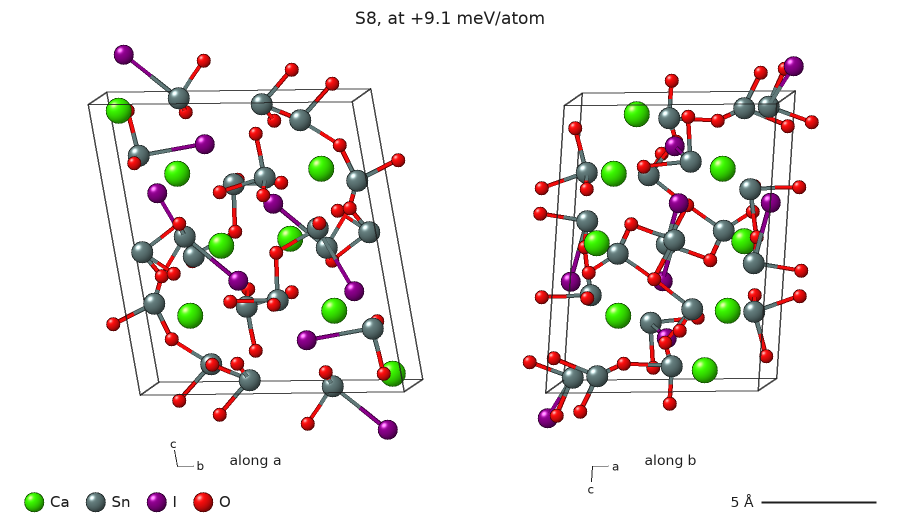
S8, at +9.1 meV/atom, seen along a (left) and along b (right), with its conventional cell outlined. The bonds of Ca are left out.

S9, with 60 atoms in the cell that was calculated:
P-1; a 9.724, b 10.738, c 13.680, α 75.7, β 81.8, γ 75.1
Ca 2i 0.968 0.976 0.139
Ca 2i 0.269 0.744 0.237
Ca 2i 0.759 0.252 0.254
Ca 2i 0.461 0.477 0.634
Sn 2i 0.159 0.654 0.501
Sn 2i 0.253 0.389 0.407
Sn 2i 0.928 0.289 0.985
Sn 2i 0.664 0.619 0.084
Sn 2i 0.898 0.973 0.643
Sn 2i 0.580 0.210 0.519
Sn 2i 0.830 0.892 0.420
Sn 2i 0.337 0.845 0.989
Sn 2i 0.254 0.107 0.099
Sn 2i 0.417 0.457 0.148
I 2i 0.051 0.317 0.709
I 2i 0.463 0.159 0.305
I 2i 0.057 0.336 0.199
I 2i 0.574 0.821 0.215
O 2i 0.794 0.190 0.103
O 2i 0.912 0.886 0.985
O 2i 0.175 0.973 0.219
O 2i 0.330 0.696 0.397
O 2i 0.337 0.512 0.283
O 2i 0.161 0.813 0.091
O 2i 0.045 0.847 0.450
O 2i 0.616 0.462 0.193
O 2i 0.710 0.316 0.404
O 2i 0.897 0.040 0.311
O 2i 0.418 0.387 0.491
O 2i 0.560 0.340 0.923
Ca has 6 or 7 I/O at 2.25–3.42 Å (uncounted ones from 2.74); Sn has 3 or 4 I/O at 2.06–3.35 Å (uncounted ones from 3.25).
Volume 22.21 Å³/atom. Energy +10.1 meV/atom.
By those neighbours, the Ca polyhedra share edges and faces with one another and form sheets; the Sn polyhedra share corners and edges with one another and form chains. All the bonds between cations and anions together form sheets.

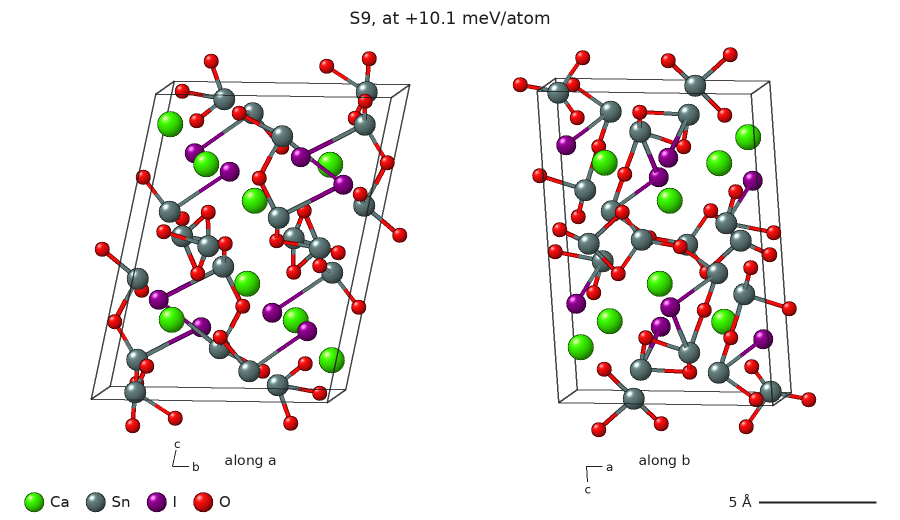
S9, at +10.1 meV/atom, seen along a (left) and along b (right), with its conventional cell outlined. The bonds of Ca are left out.

S10, with 15 atoms in the cell that was calculated:
P1; a 5.755, b 7.760, c 8.018, α 71.2, β 71.6, γ 85.9
Ca 0.803 0.483 0.894
Ca 0.173 0.488 0.191
Sn 0.296 0.861 0.796
Sn 0.574 0.165 0.315
Sn 0.461 0.529 0.546
Sn 0.215 0.169 0.994
Sn 0.677 0.838 0.069
I 0.820 0.167 0.674
I 0.051 0.774 0.435
O 0.921 0.285 0.145
O 0.984 0.699 0.983
O 0.200 0.397 0.783
O 0.443 0.409 0.362
O 0.449 0.286 0.076
O 0.494 0.699 0.965
Ca has 6 or 7 I/O at 2.31–3.53 Å (uncounted ones from 3.52); Sn has 2 or 3 I/O at 2.02–3.27 Å.
Volume 21.42 Å³/atom. Energy +10.2 meV/atom.
By those neighbours, the Ca polyhedra share corners and edges with one another and form sheets; the Sn polyhedra share corners with one another and form chains and sheets. All the bonds between cations and anions together form a three-dimensional network.

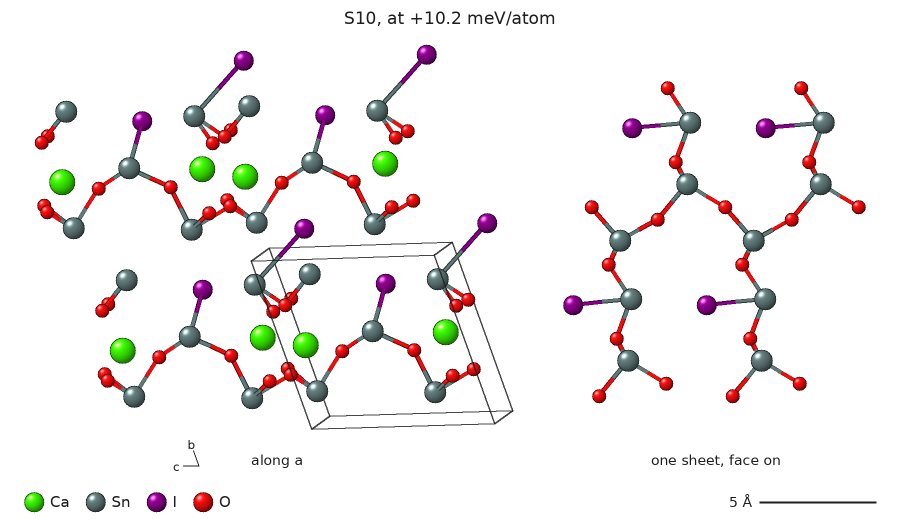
S10, at +10.2 meV/atom, seen along a (left) and as one sheet, face on (right), with its conventional cell outlined. The bonds of Ca are left out.

S11, with 30 atoms in the cell that was calculated:
P1; a 8.767, b 9.232, c 9.764, α 68.6, β 84.8, γ 65.3
Ca 0.648 0.441 0.638
Ca 0.249 0.501 0.749
Ca 0.849 0.562 0.861
Ca 0.748 0.502 0.249
Sn 0.083 0.314 0.589
Sn 0.094 0.144 0.957
Sn 0.843 0.713 0.476
Sn 0.998 0.783 0.056
Sn 0.197 0.374 0.140
Sn 0.654 0.290 0.023
Sn 0.498 0.221 0.443
Sn 0.414 0.690 0.909
Sn 0.300 0.631 0.359
Sn 0.402 0.860 0.543
I 0.976 0.880 0.720
I 0.992 0.116 0.286
I 0.505 0.888 0.213
I 0.523 0.122 0.779
O 0.857 0.479 0.464
O 0.844 0.305 0.876
O 0.363 0.649 0.550
O 0.012 0.524 0.655
O 0.653 0.699 0.623
O 0.134 0.355 0.949
O 0.484 0.479 0.844
O 0.257 0.397 0.464
O 0.949 0.572 0.100
O 0.640 0.525 0.035
O 0.240 0.607 0.037
O 0.548 0.432 0.399
Ca has 6 or 7 I/O at 2.24–3.36 Å (uncounted ones from 3.25); Sn has 3 I/O at 2.06–3.21 Å.
Volume 22.23 Å³/atom. Energy +10.4 meV/atom.
By those neighbours, the Ca polyhedra share edges and faces with one another and form sheets; the Sn polyhedra share corners and edges with one another and form chains. All the bonds between cations and anions together form sheets.

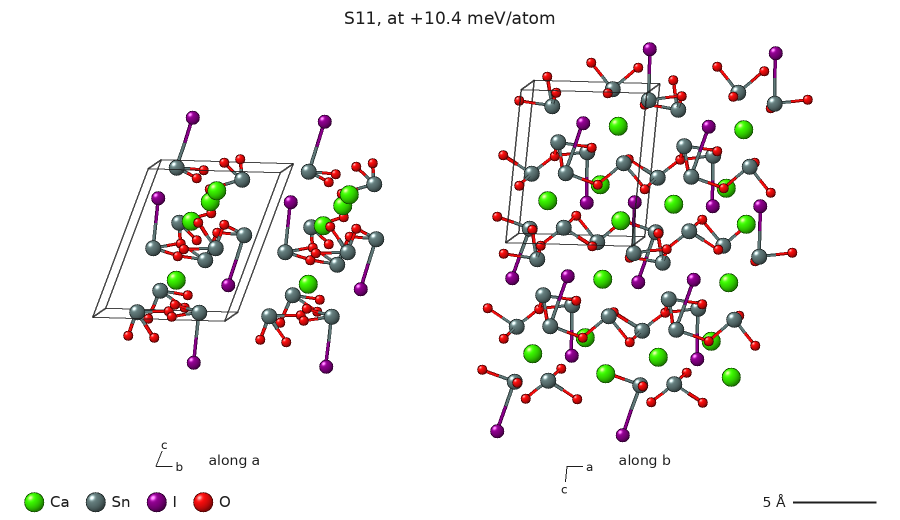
S11, at +10.4 meV/atom, seen along a (left) and along b (right), with its conventional cell outlined. The bonds of Ca are left out.

S12, with 60 atoms in the cell that was calculated:
P-1; a 9.360, b 12.096, c 12.523, α 79.3, β 89.9, γ 77.6
Ca 2i 0.160 0.390 0.501
Ca 2i 0.256 0.232 0.757
Ca 2i 0.239 0.257 0.263
Ca 2i 0.668 0.919 0.951
Sn 2i 0.603 0.063 0.688
Sn 2i 0.591 0.223 0.927
Sn 2i 0.864 0.420 0.322
Sn 2i 0.439 0.779 0.539
Sn 2i 0.741 0.919 0.453
Sn 2i 0.622 0.102 0.206
Sn 2i 0.913 0.416 0.751
Sn 2i 0.890 0.250 0.589
Sn 2i 0.942 0.287 0.038
Sn 2i 0.230 0.394 0.966
I 2i 0.483 0.378 0.623
I 2i 0.458 0.406 0.179
I 2i 0.010 0.108 0.345
I 2i 0.037 0.106 0.885
O 2i 0.095 0.413 0.313
O 2i 0.100 0.593 0.509
O 2i 0.115 0.213 0.598
O 2i 0.634 0.099 0.833
O 2i 0.357 0.248 0.915
O 2i 0.124 0.407 0.692
O 2i 0.377 0.075 0.700
O 2i 0.158 0.272 0.085
O 2i 0.397 0.101 0.232
O 2i 0.343 0.218 0.452
O 2i 0.584 0.077 0.051
O 2i 0.001 0.601 0.095
Ca has 6 or 7 I/O at 2.22–3.37 Å; Sn has 2 or 3 I/O at 1.98–3.16 Å.
Volume 22.66 Å³/atom. Energy +10.5 meV/atom.
By those neighbours, the Ca polyhedra share edges and faces with one another and form sheets; the Sn polyhedra share corners and edges with one another and form chains. All the bonds between cations and anions together form sheets.

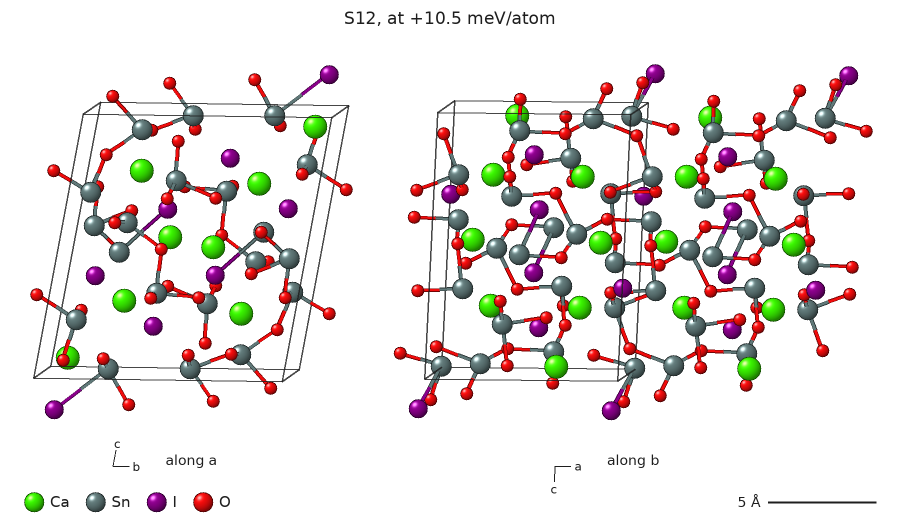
S12, at +10.5 meV/atom, seen along a (left) and along b (right), with its conventional cell outlined. The bonds of Ca are left out.

S13, with 60 atoms in the cell that was calculated:
P1; a 9.478, b 10.196, c 15.416, α 85.0, β 80.0, γ 71.2
Ca 0.584 0.644 0.464
Ca 0.744 0.507 0.245
Ca 0.918 0.374 0.019
Ca 0.017 0.998 0.010
Ca 0.102 0.634 0.986
Ca 0.233 0.493 0.756
Ca 0.397 0.381 0.520
Ca 0.504 0.000 0.507
Sn 0.965 0.759 0.193
Sn 0.178 0.376 0.151
Sn 0.721 0.795 0.057
Sn 0.626 0.169 0.107
Sn 0.937 0.168 0.227
Sn 0.778 0.233 0.450
Sn 0.881 0.831 0.392
Sn 0.537 0.244 0.317
Sn 0.556 0.851 0.276
Sn 0.314 0.629 0.350
Sn 0.479 0.708 0.677
Sn 0.656 0.396 0.652
Sn 0.212 0.791 0.558
Sn 0.125 0.155 0.619
Sn 0.456 0.160 0.721
Sn 0.296 0.208 0.949
Sn 0.400 0.823 0.896
Sn 0.047 0.236 0.817
Sn 0.104 0.843 0.787
Sn 0.839 0.632 0.856
I 0.545 0.480 0.111
I 0.262 0.902 0.129
I 0.233 0.119 0.405
I 0.948 0.523 0.384
I 0.042 0.467 0.615
I 0.770 0.849 0.607
I 0.748 0.120 0.902
I 0.465 0.506 0.877
O 0.923 0.831 0.068
O 0.165 0.386 0.014
O 0.529 0.661 0.324
O 0.099 0.586 0.138
O 0.337 0.622 0.485
O 0.958 0.354 0.170
O 0.400 0.421 0.368
O 0.752 0.721 0.192
O 0.842 0.160 0.114
O 0.581 0.182 0.446
O 0.740 0.300 0.316
O 0.658 0.845 0.392
O 0.426 0.815 0.561
O 0.640 0.415 0.516
O 0.052 0.661 0.838
O 0.379 0.856 0.764
O 0.853 0.618 0.993
O 0.450 0.361 0.667
O 0.936 0.422 0.866
O 0.261 0.692 0.684
O 0.343 0.152 0.615
O 0.091 0.173 0.943
O 0.263 0.269 0.811
O 0.176 0.831 0.913
Ca has 6 or 7 I/O at 2.22–3.45 Å (uncounted ones from 3.28); Sn has 2 or 3 I/O at 1.98–3.30 Å (uncounted ones from 2.61).
Volume 23.13 Å³/atom. Energy +10.9 meV/atom.
By those neighbours, the Ca polyhedra share edges with one another and form sheets; the Sn polyhedra share corners and edges with one another and form chains. All the bonds between cations and anions together form sheets.

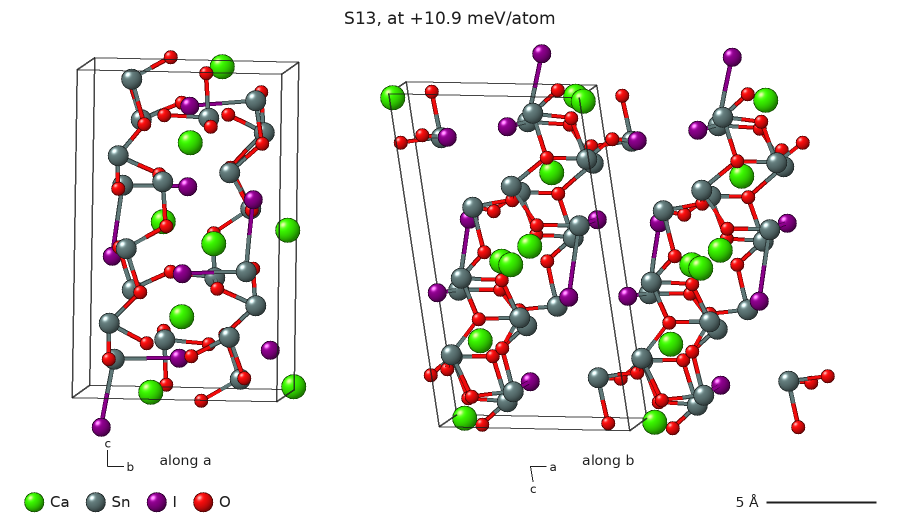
S13, at +10.9 meV/atom, seen along a (left) and along b (right), with its conventional cell outlined. The bonds of Ca are left out.

S14, with 60 atoms in the cell that was calculated:
P1; a 9.821, b 11.002, c 13.505, α 74.1, β 84.7, γ 75.0
Ca 0.976 0.976 0.136
Ca 0.236 0.741 0.292
Ca 0.030 0.029 0.868
Ca 0.758 0.248 0.236
Ca 0.423 0.507 0.619
Ca 0.737 0.245 0.740
Ca 0.599 0.504 0.373
Ca 0.241 0.766 0.762
Sn 0.100 0.683 0.551
Sn 0.285 0.419 0.424
Sn 0.928 0.288 0.975
Sn 0.676 0.617 0.087
Sn 0.892 0.971 0.652
Sn 0.607 0.186 0.503
Sn 0.842 0.884 0.402
Sn 0.342 0.847 0.012
Sn 0.094 0.036 0.354
Sn 0.257 0.103 0.097
Sn 0.664 0.158 0.999
Sn 0.755 0.887 0.918
Sn 0.407 0.818 0.499
Sn 0.180 0.126 0.579
Sn 0.412 0.483 0.154
Sn 0.087 0.712 0.032
Sn 0.333 0.399 0.918
Sn 0.900 0.287 0.480
Sn 0.597 0.527 0.838
Sn 0.742 0.585 0.580
I 0.046 0.324 0.702
I 0.478 0.158 0.285
I 0.050 0.333 0.198
I 0.937 0.678 0.283
I 0.548 0.802 0.230
I 0.951 0.669 0.821
I 0.517 0.862 0.687
I 0.429 0.206 0.773
O 0.804 0.186 0.090
O 0.924 0.888 0.001
O 0.178 0.981 0.224
O 0.258 0.587 0.470
O 0.087 0.111 0.009
O 0.369 0.533 0.293
O 0.185 0.796 0.119
O 0.069 0.839 0.417
O 0.625 0.461 0.191
O 0.741 0.281 0.394
O 0.792 0.177 0.596
O 0.897 0.038 0.297
O 0.271 0.727 0.604
O 0.482 0.372 0.498
O 0.640 0.464 0.702
O 0.829 0.198 0.893
O 0.544 0.643 0.507
O 0.827 0.010 0.792
O 0.781 0.459 0.488
O 0.550 0.350 0.940
O 0.091 0.993 0.686
O 0.203 0.826 0.913
O 0.465 0.658 0.049
O 0.381 0.553 0.808
Ca has 6 or 7 I/O at 2.21–3.44 Å (uncounted ones from 3.41); Sn has 2 to 4 I/O at 1.97–3.34 Å (uncounted ones from 3.30).
Volume 22.59 Å³/atom. Energy +11.1 meV/atom.
By those neighbours, the Ca polyhedra share corners, edges and faces with one another and form sheets; the Sn polyhedra share corners and edges with one another and form chains. All the bonds between cations and anions together form sheets.

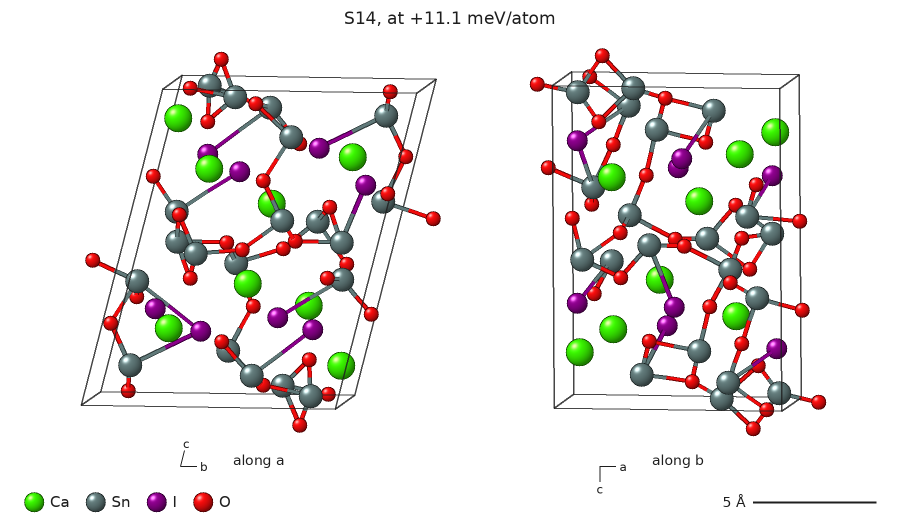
S14, at +11.1 meV/atom, seen along a (left) and along b (right), with its conventional cell outlined. The bonds of Ca are left out.

S15, with 60 atoms in the cell that was calculated:
P1; a 9.380, b 11.421, c 13.079, α 99.3, β 93.7, γ 100.0
Ca 0.066 0.647 0.024
Ca 0.976 0.478 0.751
Ca 0.408 0.849 0.999
Ca 0.007 0.515 0.253
Ca 0.572 0.161 0.530
Ca 0.541 0.026 0.243
Ca 0.910 0.332 0.468
Ca 0.480 0.991 0.753
Sn 0.583 0.331 0.778
Sn 0.696 0.502 0.587
Sn 0.375 0.665 0.187
Sn 0.779 0.027 0.985
Sn 0.517 0.174 0.028
Sn 0.638 0.363 0.308
Sn 0.683 0.491 0.027
Sn 0.385 0.650 0.737
Sn 0.932 0.330 0.984
Sn 0.286 0.492 0.913
Sn 0.172 0.859 0.245
Sn 0.158 0.017 0.055
Sn 0.842 0.164 0.704
Sn 0.311 0.518 0.472
Sn 0.052 0.663 0.533
Sn 0.137 0.797 0.809
Sn 0.186 0.977 0.522
Sn 0.893 0.182 0.219
Sn 0.453 0.840 0.464
Sn 0.809 0.003 0.426
I 0.791 0.661 0.872
I 0.748 0.630 0.349
I 0.236 0.365 0.144
I 0.722 0.834 0.129
I 0.195 0.332 0.622
I 0.215 0.110 0.841
I 0.759 0.891 0.675
I 0.303 0.164 0.369
O 0.147 0.674 0.199
O 0.160 0.841 0.973
O 0.060 0.454 0.917
O 0.743 0.381 0.683
O 0.318 0.648 0.026
O 0.924 0.523 0.586
O 0.192 0.613 0.812
O 0.736 0.362 0.908
O 0.103 0.524 0.421
O 0.856 0.350 0.290
O 0.697 0.128 0.118
O 0.892 0.487 0.084
O 0.619 0.160 0.713
O 0.670 0.351 0.464
O 0.580 0.981 0.414
O 0.376 0.852 0.194
O 0.818 0.155 0.546
O 0.384 0.044 0.089
O 0.776 0.129 0.335
O 0.243 0.860 0.398
O 0.571 0.026 0.928
O 0.364 0.823 0.808
O 0.264 0.643 0.596
O 0.395 0.975 0.578
Ca has 6 or 7 I/O at 2.27–3.35 Å (uncounted ones from 2.76); Sn has 3 or 4 I/O at 2.04–3.39 Å (uncounted ones from 2.84).
Volume 22.59 Å³/atom. Energy +13.3 meV/atom.
By those neighbours, the Ca polyhedra share corners, edges and faces with one another and form sheets; the Sn polyhedra share corners and edges with one another and form chains. All the bonds between cations and anions together form sheets.

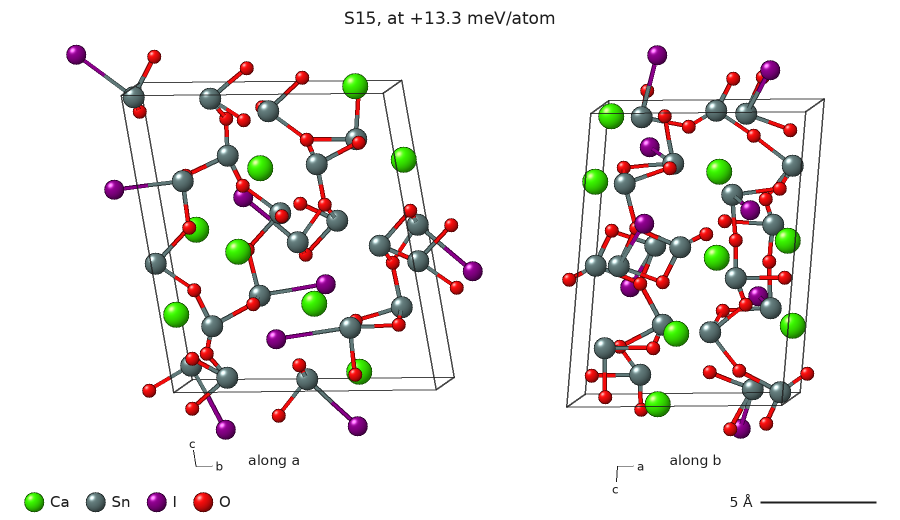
S15, at +13.3 meV/atom, seen along a (left) and along b (right), with its conventional cell outlined. The bonds of Ca are left out.

S16, with 60 atoms in the cell that was calculated:
P1; a 10.013, b 11.487, c 11.901, α 77.2, β 85.0, γ 72.1
Ca 0.993 0.355 0.482
Ca 0.504 0.196 0.995
Ca 0.742 0.123 0.223
Ca 0.262 0.934 0.725
Ca 0.491 0.855 0.980
Ca 0.999 0.683 0.489
Ca 0.244 0.623 0.726
Ca 0.769 0.434 0.237
Sn 0.882 0.540 0.747
Sn 0.558 0.067 0.757
Sn 0.194 0.309 0.747
Sn 0.324 0.489 0.490
Sn 0.209 0.094 0.979
Sn 0.628 0.298 0.475
Sn 0.351 0.797 0.485
Sn 0.995 0.011 0.502
Sn 0.078 0.226 0.245
Sn 0.918 0.840 0.748
Sn 0.386 0.033 0.250
Sn 0.068 0.562 0.254
Sn 0.694 0.806 0.252
Sn 0.824 0.981 0.991
Sn 0.704 0.592 0.482
Sn 0.136 0.798 0.982
Sn 0.880 0.280 0.982
Sn 0.597 0.497 0.986
Sn 0.576 0.728 0.743
Sn 0.421 0.343 0.227
I 0.313 0.180 0.530
I 0.172 0.435 0.961
I 0.079 0.906 0.271
I 0.944 0.147 0.715
I 0.818 0.678 0.022
I 0.683 0.923 0.468
I 0.587 0.405 0.765
I 0.456 0.638 0.201
O 0.496 0.906 0.778
O 0.749 0.422 0.433
O 0.280 0.439 0.662
O 0.353 0.159 0.844
O 0.629 0.007 0.929
O 0.884 0.528 0.577
O 0.235 0.667 0.522
O 0.499 0.159 0.197
O 0.988 0.181 0.404
O 0.196 0.936 0.545
O 0.396 0.747 0.667
O 0.622 0.306 0.299
O 0.000 0.405 0.278
O 0.249 0.926 0.929
O 0.778 0.937 0.162
O 0.855 0.655 0.340
O 0.132 0.504 0.428
O 0.383 0.027 0.077
O 0.755 0.162 0.020
O 0.989 0.676 0.689
O 0.491 0.671 0.904
O 0.481 0.385 0.057
O 0.893 0.258 0.162
O 0.118 0.801 0.807
Ca has 6 to 8 I/O at 2.28–3.58 Å (uncounted ones from 3.39); Sn has 2 to 4 I/O at 1.99–3.22 Å (uncounted ones from 3.31).
Volume 21.17 Å³/atom. Energy +13.3 meV/atom.
By those neighbours, the Ca polyhedra share edges with one another and form sheets; the Sn polyhedra share corners with one another and form sheets. All the bonds between cations and anions together form sheets.

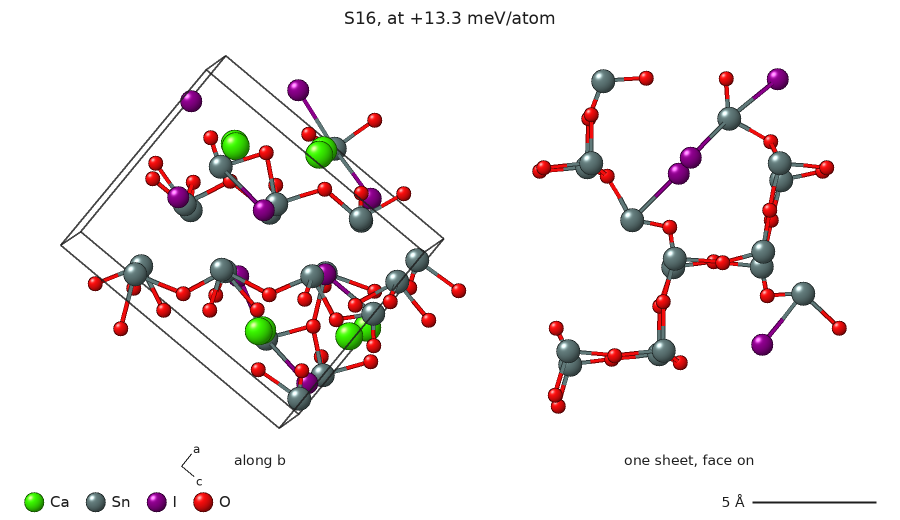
S16, at +13.3 meV/atom, seen along b (left) and as one sheet, face on (right), with its conventional cell outlined. The bonds of Ca are left out.

S17, with 60 atoms in the cell that was calculated:
P1; a 9.462, b 11.630, c 12.903, α 99.6, β 93.1, γ 100.9
Ca 0.065 0.636 0.025
Ca 0.974 0.479 0.746
Ca 0.406 0.837 0.004
Ca 0.997 0.506 0.253
Ca 0.581 0.159 0.534
Ca 0.501 0.008 0.252
Ca 0.917 0.325 0.458
Ca 0.493 0.996 0.767
Sn 0.578 0.328 0.777
Sn 0.694 0.487 0.578
Sn 0.368 0.648 0.186
Sn 0.810 0.045 0.978
Sn 0.500 0.171 0.049
Sn 0.622 0.357 0.303
Sn 0.680 0.495 0.033
Sn 0.393 0.651 0.734
Sn 0.917 0.330 0.978
Sn 0.279 0.485 0.905
Sn 0.165 0.837 0.253
Sn 0.146 0.994 0.055
Sn 0.846 0.172 0.709
Sn 0.309 0.509 0.469
Sn 0.054 0.655 0.529
Sn 0.144 0.789 0.807
Sn 0.202 0.962 0.530
Sn 0.840 0.180 0.202
Sn 0.480 0.844 0.470
Sn 0.832 0.008 0.431
I 0.793 0.659 0.877
I 0.779 0.651 0.351
I 0.198 0.338 0.146
I 0.719 0.858 0.131
I 0.193 0.333 0.624
I 0.212 0.096 0.843
I 0.770 0.901 0.691
I 0.298 0.154 0.378
O 0.145 0.656 0.202
O 0.157 0.825 0.973
O 0.052 0.450 0.912
O 0.742 0.377 0.683
O 0.313 0.633 0.024
O 0.921 0.517 0.581
O 0.198 0.608 0.809
O 0.720 0.365 0.912
O 0.102 0.513 0.419
O 0.841 0.348 0.282
O 0.617 0.172 0.199
O 0.887 0.484 0.082
O 0.624 0.161 0.720
O 0.671 0.333 0.458
O 0.599 0.990 0.413
O 0.365 0.830 0.191
O 0.823 0.156 0.550
O 0.366 0.025 0.087
O 0.873 0.140 0.343
O 0.266 0.853 0.403
O 0.596 0.046 0.952
O 0.372 0.822 0.813
O 0.272 0.639 0.591
O 0.413 0.972 0.585
Ca has 6 or 7 I/O at 2.21–3.27 Å (uncounted ones from 2.94); Sn has 2 to 4 I/O at 1.98–3.41 Å (uncounted ones from 2.81).
Volume 22.83 Å³/atom. Energy +13.9 meV/atom.
By those neighbours, the Ca polyhedra share corners, edges and faces with one another and form sheets; the Sn polyhedra share corners and edges with one another and form chains. All the bonds between cations and anions together form sheets.

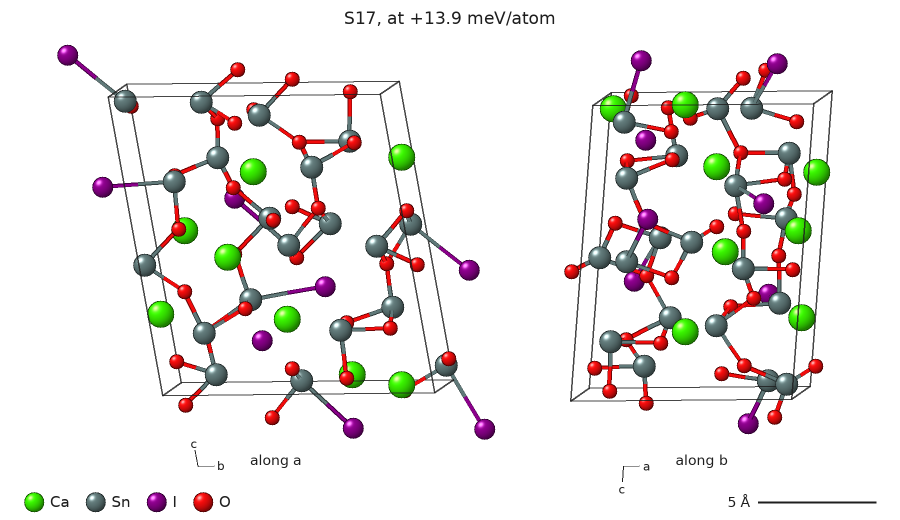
S17, at +13.9 meV/atom, seen along a (left) and along b (right), with its conventional cell outlined. The bonds of Ca are left out.

S18, with 60 atoms in the cell that was calculated:
P-1; a 8.749, b 9.732, c 16.902, α 97.2, β 101.2, γ 95.3
Ca 2i 0.006 0.571 0.710
Ca 2i 0.396 0.735 0.750
Ca 2i 0.778 0.849 0.765
Ca 2i 0.886 0.213 0.736
Sn 2i 0.593 0.479 0.650
Sn 2i 0.619 0.760 0.566
Sn 2i 0.747 0.527 0.840
Sn 2i 0.576 0.133 0.873
Sn 2i 0.470 0.045 0.677
Sn 2i 0.030 0.891 0.636
Sn 2i 0.196 0.287 0.601
Sn 2i 0.175 0.952 0.828
Sn 2i 0.312 0.376 0.796
Sn 2i 0.157 0.651 0.911
I 2i 0.636 0.857 0.931
I 2i 0.730 0.084 0.554
I 2i 0.052 0.332 0.921
I 2i 0.202 0.582 0.560
O 2i 0.782 0.419 0.727
O 2i 0.835 0.751 0.643
O 2i 0.251 0.577 0.810
O 2i 0.616 0.629 0.753
O 2i 0.944 0.664 0.834
O 2i 0.538 0.846 0.667
O 2i 0.149 0.793 0.729
O 2i 0.403 0.374 0.685
O 2i 0.674 0.092 0.772
O 2i 0.993 0.010 0.746
O 2i 0.383 0.012 0.789
O 2i 0.103 0.335 0.703
Ca has 6 or 7 I/O at 2.25–3.41 Å (uncounted ones from 2.71); Sn has 3 I/O at 2.06–3.25 Å (uncounted ones from 3.26).
Volume 23.18 Å³/atom. Energy +14.0 meV/atom.
By those neighbours, the Ca polyhedra share edges and faces with one another and form sheets; the Sn polyhedra share corners and edges with one another and form chains. All the bonds between cations and anions together form sheets.

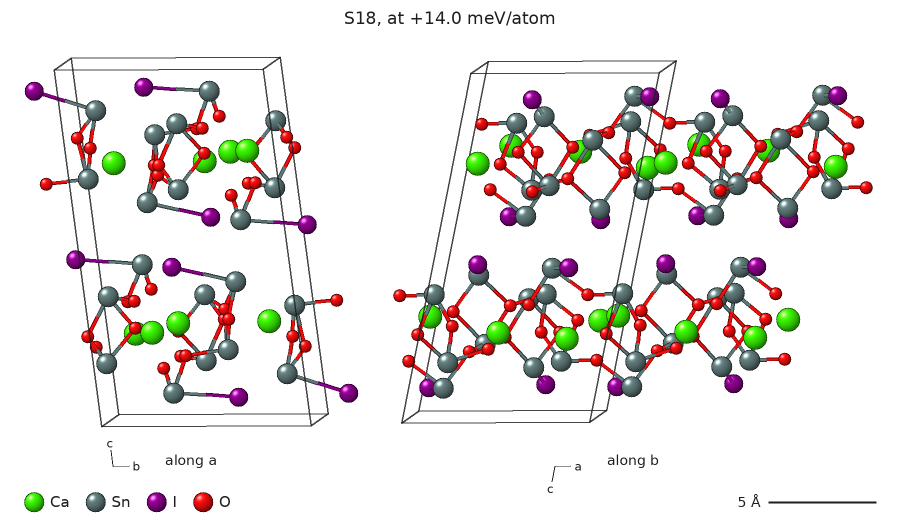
S18, at +14.0 meV/atom, seen along a (left) and along b (right), with its conventional cell outlined. The bonds of Ca are left out.

S19, with 60 atoms in the cell that was calculated:
P1; a 9.752, b 11.436, c 13.839, α 72.1, β 83.5, γ 71.7
Ca 0.168 0.761 0.865
Ca 0.008 0.998 0.497
Ca 0.345 0.746 0.629
Ca 0.995 0.006 0.995
Ca 0.679 0.254 0.369
Ca 0.480 0.496 0.015
Ca 0.844 0.246 0.130
Ca 0.512 0.499 0.502
Sn 0.340 0.459 0.297
Sn 0.528 0.160 0.202
Sn 0.153 0.069 0.724
Sn 0.450 0.853 0.337
Sn 0.637 0.230 0.936
Sn 0.359 0.435 0.776
Sn 0.101 0.645 0.140
Sn 0.159 0.017 0.230
Sn 0.874 0.273 0.564
Sn 0.005 0.328 0.303
Sn 0.853 0.982 0.762
Sn 0.023 0.666 0.696
Sn 0.660 0.564 0.235
Sn 0.952 0.355 0.850
Sn 0.146 0.722 0.435
Sn 0.863 0.930 0.272
Sn 0.557 0.154 0.657
Sn 0.655 0.521 0.744
Sn 0.360 0.779 0.062
Sn 0.491 0.833 0.805
I 0.700 0.957 0.539
I 0.254 0.381 0.561
I 0.256 0.118 0.961
I 0.179 0.455 0.018
I 0.787 0.547 0.965
I 0.743 0.886 0.045
I 0.779 0.602 0.419
I 0.313 0.044 0.456
O 0.020 0.988 0.838
O 0.736 0.116 0.262
O 0.912 0.218 0.431
O 0.480 0.300 0.271
O 0.795 0.384 0.241
O 0.603 0.277 0.072
O 0.049 0.197 0.224
O 0.974 0.069 0.637
O 0.364 0.723 0.445
O 0.494 0.518 0.660
O 0.532 0.437 0.866
O 0.144 0.797 0.032
O 0.529 0.478 0.343
O 0.230 0.621 0.758
O 0.407 0.716 0.932
O 0.965 0.801 0.772
O 0.285 0.884 0.737
O 0.109 0.779 0.567
O 0.548 0.705 0.723
O 0.345 0.587 0.143
O 0.855 0.230 0.949
O 0.990 0.016 0.155
O 0.047 0.925 0.357
O 0.656 0.275 0.553
Ca has 6 or 7 I/O at 2.23–3.46 Å (uncounted ones from 3.56); Sn has 2 or 3 I/O at 1.98–3.35 Å (uncounted ones from 3.36).
Volume 23.23 Å³/atom. Energy +14.1 meV/atom.
By those neighbours, the Ca polyhedra share edges with one another and form sheets; the Sn polyhedra share corners and edges with one another and form chains. All the bonds between cations and anions together form sheets.

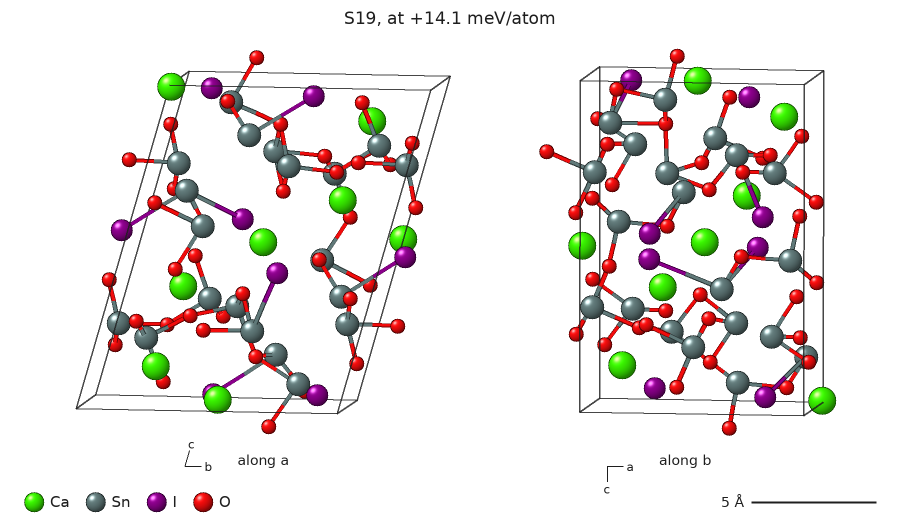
S19, at +14.1 meV/atom, seen along a (left) and along b (right), with its conventional cell outlined. The bonds of Ca are left out.

S20, with 60 atoms in the cell that was calculated:
P1; a 9.730, b 10.894, c 13.673, α 74.2, β 83.1, γ 74.8
Ca 0.930 0.998 0.136
Ca 0.248 0.748 0.244
Ca 0.095 0.003 0.876
Ca 0.730 0.268 0.247
Ca 0.470 0.475 0.637
Ca 0.784 0.261 0.741
Ca 0.530 0.538 0.372
Ca 0.253 0.736 0.747
Sn 0.153 0.663 0.502
Sn 0.252 0.394 0.420
Sn 0.906 0.313 0.990
Sn 0.674 0.599 0.043
Sn 0.912 0.977 0.658
Sn 0.589 0.220 0.520
Sn 0.825 0.905 0.418
Sn 0.388 0.776 0.980
Sn 0.098 0.035 0.336
Sn 0.243 0.087 0.069
Sn 0.637 0.175 0.007
Sn 0.775 0.915 0.918
Sn 0.413 0.797 0.484
Sn 0.182 0.105 0.580
Sn 0.368 0.464 0.157
Sn 0.083 0.688 0.018
Sn 0.299 0.385 0.909
Sn 0.854 0.353 0.482
Sn 0.596 0.493 0.868
Sn 0.739 0.623 0.602
I 0.088 0.307 0.717
I 0.455 0.161 0.311
I 0.019 0.351 0.213
I 0.933 0.707 0.282
I 0.551 0.811 0.195
I 0.953 0.665 0.800
I 0.543 0.832 0.708
I 0.472 0.182 0.790
O 0.773 0.205 0.098
O 0.953 0.885 0.002
O 0.149 0.969 0.199
O 0.323 0.707 0.400
O 0.043 0.132 0.003
O 0.335 0.514 0.297
O 0.288 0.958 0.979
O 0.040 0.857 0.448
O 0.581 0.477 0.158
O 0.701 0.330 0.396
O 0.963 0.159 0.558
O 0.883 0.053 0.305
O 0.291 0.683 0.597
O 0.421 0.392 0.500
O 0.668 0.485 0.719
O 0.750 0.294 0.897
O 0.578 0.624 0.512
O 0.869 0.036 0.799
O 0.686 0.319 0.591
O 0.488 0.348 0.979
O 0.125 0.954 0.691
O 0.219 0.776 0.902
O 0.267 0.684 0.100
O 0.395 0.520 0.806
Ca has 6 or 7 I/O at 2.22–3.42 Å (uncounted ones from 3.13); Sn has 1 to 4 I/O at 1.97–3.37 Å (uncounted ones from 3.01).
Volume 22.40 Å³/atom. Energy +14.3 meV/atom.
By those neighbours, the Ca polyhedra share corners, edges and faces with one another and form sheets; the Sn polyhedra share corners and edges with one another and form chains. All the bonds between cations and anions together form sheets.

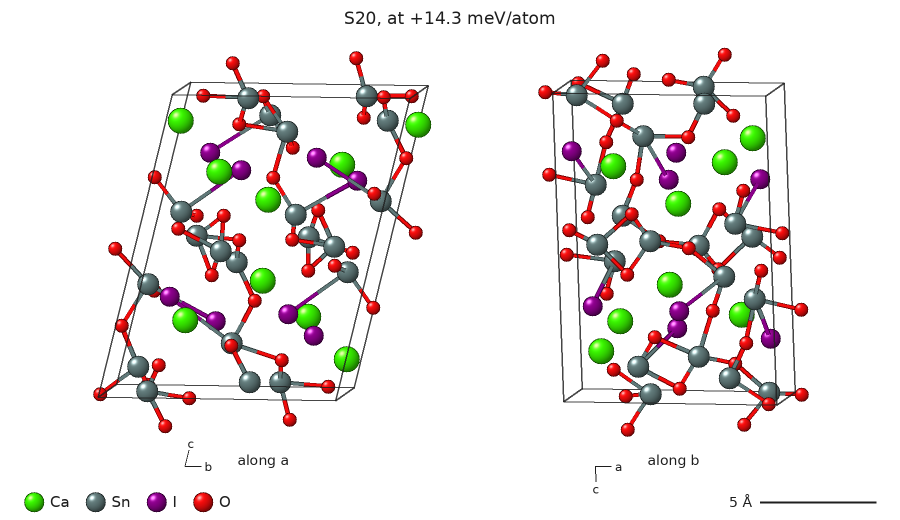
S20, at +14.3 meV/atom, seen along a (left) and along b (right), with its conventional cell outlined. The bonds of Ca are left out.

S21, with 60 atoms in the cell that was calculated:
P1; a 9.612, b 10.697, c 12.468, α 91.0, β 90.3, γ 90.4
Ca 0.436 0.113 0.569
Ca 0.931 0.388 0.435
Ca 0.564 0.619 0.939
Ca 0.065 0.889 0.065
Ca 0.895 0.182 0.858
Ca 0.609 0.816 0.355
Ca 0.107 0.681 0.645
Ca 0.287 0.550 0.368
Sn 0.389 0.331 0.139
Sn 0.729 0.048 0.113
Sn 0.212 0.453 0.887
Sn 0.783 0.946 0.617
Sn 0.127 0.313 0.656
Sn 0.363 0.691 0.140
Sn 0.864 0.821 0.854
Sn 0.633 0.172 0.347
Sn 0.536 0.305 0.900
Sn 0.975 0.694 0.401
Sn 0.465 0.801 0.599
Sn 0.043 0.201 0.102
Sn 0.068 0.540 0.153
Sn 0.418 0.458 0.663
Sn 0.927 0.037 0.344
Sn 0.576 0.965 0.843
Sn 0.248 0.125 0.877
Sn 0.258 0.869 0.376
Sn 0.751 0.622 0.624
Sn 0.752 0.374 0.130
I 0.268 0.775 0.865
I 0.770 0.723 0.136
I 0.719 0.270 0.635
I 0.230 0.255 0.391
I 0.139 0.995 0.631
I 0.616 0.497 0.377
I 0.364 0.001 0.129
I 0.855 0.497 0.873
O 0.881 0.773 0.691
O 0.646 0.213 0.186
O 0.115 0.275 0.820
O 0.391 0.733 0.303
O 0.668 0.776 0.536
O 0.844 0.228 0.034
O 0.333 0.288 0.967
O 0.179 0.709 0.468
O 0.151 0.722 0.152
O 0.653 0.783 0.852
O 0.843 0.215 0.359
O 0.340 0.276 0.662
O 0.290 0.506 0.183
O 0.203 0.494 0.712
O 0.713 0.997 0.291
O 0.794 0.995 0.793
O 0.932 0.581 0.534
O 0.564 0.416 0.041
O 0.070 0.083 0.967
O 0.436 0.915 0.467
O 0.556 0.960 0.672
O 0.950 0.044 0.172
O 0.448 0.464 0.831
O 0.045 0.533 0.324
Ca has 6 I/O at 2.23–3.47 Å (uncounted ones from 3.54); Sn has 3 to 6 I/O at 2.06–3.54 Å (uncounted ones from 2.85).
Volume 21.36 Å³/atom. Energy +14.3 meV/atom.

S22, with 60 atoms in the cell that was calculated:
P1; a 9.475, b 10.195, c 15.555, α 85.2, β 79.8, γ 71.4
Ca 0.599 0.619 0.482
Ca 0.752 0.494 0.250
Ca 0.907 0.370 0.022
Ca 0.001 0.995 0.000
Ca 0.101 0.620 0.984
Ca 0.224 0.487 0.745
Ca 0.408 0.366 0.513
Ca 0.498 0.992 0.495
Sn 0.987 0.741 0.196
Sn 0.180 0.361 0.149
Sn 0.730 0.788 0.069
Sn 0.603 0.183 0.107
Sn 0.931 0.155 0.215
Sn 0.782 0.200 0.436
Sn 0.898 0.806 0.405
Sn 0.528 0.243 0.306
Sn 0.580 0.831 0.286
Sn 0.328 0.627 0.355
Sn 0.467 0.738 0.689
Sn 0.670 0.361 0.644
Sn 0.218 0.783 0.560
Sn 0.122 0.205 0.619
Sn 0.423 0.158 0.709
Sn 0.272 0.199 0.941
Sn 0.404 0.799 0.885
Sn 0.975 0.242 0.816
Sn 0.071 0.830 0.785
Sn 0.819 0.632 0.865
I 0.540 0.496 0.113
I 0.283 0.975 0.089
I 0.234 0.090 0.390
I 0.969 0.497 0.377
I 0.028 0.515 0.602
I 0.760 0.901 0.605
I 0.720 0.047 0.905
I 0.455 0.491 0.876
O 0.940 0.819 0.072
O 0.159 0.369 0.013
O 0.548 0.645 0.334
O 0.114 0.571 0.132
O 0.351 0.611 0.490
O 0.960 0.343 0.168
O 0.400 0.417 0.365
O 0.776 0.704 0.201
O 0.826 0.165 0.101
O 0.577 0.165 0.427
O 0.740 0.282 0.303
O 0.678 0.821 0.401
O 0.423 0.819 0.568
O 0.654 0.373 0.507
O 0.040 0.646 0.836
O 0.606 0.571 0.630
O 0.852 0.616 0.998
O 0.447 0.350 0.666
O 0.899 0.425 0.874
O 0.258 0.698 0.694
O 0.351 0.164 0.587
O 0.066 0.175 0.931
O 0.185 0.265 0.744
O 0.176 0.825 0.897
Ca has 6 or 7 I/O at 2.22–3.51 Å (uncounted ones from 3.58); Sn has 2 or 3 I/O at 1.97–3.25 Å (uncounted ones from 3.27).
Volume 23.35 Å³/atom. Energy +14.3 meV/atom.

S23, with 60 atoms in the cell that was calculated:
P1; a 9.757, b 10.664, c 13.683, α 75.7, β 84.5, γ 77.0
Ca 0.960 0.979 0.141
Ca 0.230 0.752 0.267
Ca 0.029 0.032 0.870
Ca 0.751 0.255 0.251
Ca 0.450 0.466 0.631
Ca 0.735 0.258 0.758
Ca 0.551 0.516 0.362
Ca 0.240 0.755 0.761
Sn 0.099 0.661 0.541
Sn 0.248 0.437 0.410
Sn 0.920 0.293 0.990
Sn 0.661 0.625 0.086
Sn 0.900 0.976 0.646
Sn 0.586 0.207 0.514
Sn 0.824 0.899 0.420
Sn 0.333 0.852 0.005
Sn 0.090 0.043 0.363
Sn 0.244 0.111 0.109
Sn 0.655 0.155 0.012
Sn 0.749 0.896 0.900
Sn 0.380 0.772 0.488
Sn 0.166 0.121 0.589
Sn 0.404 0.469 0.146
Sn 0.071 0.715 0.021
Sn 0.328 0.388 0.931
Sn 0.844 0.353 0.499
Sn 0.584 0.541 0.862
Sn 0.717 0.617 0.603
I 0.048 0.324 0.723
I 0.460 0.165 0.301
I 0.049 0.343 0.203
I 0.922 0.690 0.289
I 0.539 0.812 0.231
I 0.938 0.670 0.806
I 0.526 0.850 0.683
I 0.430 0.186 0.787
O 0.793 0.188 0.104
O 0.912 0.890 0.991
O 0.159 0.982 0.230
O 0.267 0.636 0.433
O 0.078 0.117 0.020
O 0.344 0.531 0.277
O 0.165 0.808 0.107
O 0.040 0.854 0.449
O 0.611 0.464 0.189
O 0.714 0.316 0.401
O 0.952 0.160 0.558
O 0.888 0.047 0.314
O 0.272 0.678 0.615
O 0.432 0.381 0.487
O 0.637 0.487 0.724
O 0.825 0.193 0.911
O 0.554 0.616 0.512
O 0.830 0.028 0.781
O 0.673 0.310 0.597
O 0.549 0.347 0.945
O 0.104 0.966 0.694
O 0.197 0.824 0.908
O 0.448 0.658 0.055
O 0.375 0.551 0.832
Ca has 6 or 7 I/O at 2.23–3.32 Å (uncounted ones from 2.96); Sn has 3 or 4 I/O at 2.04–3.36 Å (uncounted ones from 3.25).
Volume 22.39 Å³/atom. Energy +14.3 meV/atom.

S24, with 60 atoms in the cell that was calculated:
P1; a 9.571, b 10.695, c 12.522, α 89.5, β 89.7, γ 90.0
Ca 0.436 0.883 0.434
Ca 0.563 0.385 0.065
Ca 0.070 0.112 0.937
Ca 0.893 0.816 0.145
Ca 0.608 0.183 0.638
Ca 0.112 0.312 0.356
Ca 0.390 0.680 0.855
Ca 0.710 0.949 0.874
Sn 0.934 0.631 0.569
Sn 0.217 0.551 0.115
Sn 0.281 0.445 0.614
Sn 0.785 0.052 0.383
Sn 0.134 0.679 0.350
Sn 0.368 0.321 0.850
Sn 0.869 0.181 0.148
Sn 0.632 0.821 0.646
Sn 0.536 0.696 0.098
Sn 0.963 0.300 0.598
Sn 0.461 0.196 0.398
Sn 0.026 0.805 0.901
Sn 0.075 0.460 0.840
Sn 0.425 0.535 0.340
Sn 0.927 0.970 0.661
Sn 0.579 0.038 0.159
Sn 0.248 0.875 0.124
Sn 0.256 0.121 0.628
Sn 0.757 0.376 0.371
Sn 0.743 0.630 0.874
I 0.275 0.226 0.132
I 0.757 0.248 0.873
I 0.729 0.728 0.364
I 0.235 0.774 0.635
I 0.140 0.001 0.372
I 0.646 0.492 0.625
I 0.380 0.000 0.877
I 0.862 0.502 0.122
O 0.885 0.222 0.308
O 0.606 0.767 0.805
O 0.119 0.724 0.186
O 0.384 0.274 0.689
O 0.665 0.220 0.457
O 0.822 0.788 0.967
O 0.332 0.722 0.035
O 0.169 0.273 0.538
O 0.158 0.279 0.851
O 0.657 0.220 0.153
O 0.847 0.781 0.660
O 0.347 0.716 0.349
O 0.292 0.495 0.790
O 0.207 0.503 0.292
O 0.708 0.998 0.694
O 0.795 0.004 0.207
O 0.937 0.401 0.459
O 0.565 0.582 0.965
O 0.068 0.917 0.035
O 0.433 0.082 0.533
O 0.551 0.037 0.326
O 0.954 0.969 0.829
O 0.445 0.538 0.170
O 0.057 0.454 0.671
Ca has 6 I/O at 2.24–3.44 Å (uncounted ones from 3.49); Sn has 3 to 6 I/O at 2.05–3.56 Å (uncounted ones from 2.83).
Volume 21.36 Å³/atom. Energy +14.6 meV/atom.

S25, with 30 atoms in the cell that was calculated:
P-1; a 8.521, b 9.378, c 10.356, α 64.5, β 89.1, γ 67.5
Ca 2i 0.431 0.416 0.380
Ca 1g 0.000 0.500 0.500
Ca 1e 0.500 0.500 0.000
Sn 2i 0.865 0.263 0.321
Sn 2i 0.833 0.201 0.667
Sn 2i 0.619 0.677 0.235
Sn 2i 0.746 0.787 0.796
Sn 2i 0.945 0.375 0.895
I 2i 0.710 0.871 0.457
I 2i 0.699 0.122 0.025
O 2i 0.620 0.463 0.214
O 2i 0.561 0.335 0.629
O 2i 0.134 0.605 0.302
O 2i 0.820 0.390 0.449
O 2i 0.009 0.393 0.199
O 2i 0.694 0.574 0.853
Ca has 6 I/O at 2.29–3.25 Å (uncounted ones from 3.27); Sn has 3 I/O at 2.05–3.24 Å (uncounted ones from 2.56).
Volume 22.64 Å³/atom. Energy +15.0 meV/atom.

The lowest state's formation energy from the elements is -1.769 eV per atom. It lies at +57.3 meV/atom against the lowest mixture of the competing phases that were tried. At 0 K in this potential, Ca2Sn5I2O6 is unstable against decomposition into CaSnO3, SnI2 and Sn. In this potential, at 100, 200, 300 and 450 K Ca2Sn5I2O6 is unstable, and would split into CaSnO3, Sn and SnI2; at 600 and 750 K it is unstable, and would split into CaSn5I12, CaSnO3, Sn and Sn2I2O; at 900 K it is unstable, and would split into CaSnO3, Sn and SnI2 gas.
